# Surface energies, cleavage and equilibrium shape: Ce3Tl2Zn2O9, polymorph S1

The nominal charges in Ce3Tl2Zn2O9 are Ce +4, Tl +1, Zn +2 and O -2.

## Set-up

The slabs are cut from polymorph S1, as DFT relaxed it. Miller indices refer to the conventional P1 cell with a = 7.734, b = 7.794 and c = 16.420 Å, α = 83.1°, β = 80.8° and γ = 89.9°.

A face's energy γ is what it costs to make a unit of its area, found from a slab with two faces: γ = (E_slab − N e_crystal)/2A, where the slab has N atoms and A is the area of one side. It sets which faces a crystal shows, where it cleaves, and how much small particles or thin films pay for their surface.

The many faces and cuts are ranked first in PET-MAD, an open machine-learned potential trained on r²SCAN, with the D3 dispersion correction added. The faces tried are the lattice's densest planes and those whose planes of atoms lie furthest apart. Each is cut between every two planes of atoms, through a plane whose atoms can be shared between the two sides, and along the path that breaks the weakest bonds, which needn't be flat. Every slab has the crystal's own composition. The lowest cuts are relaxed with their middle held, first in their own symmetry and then after a random shake of 0.1 Å.

## The ranking in PET-MAD

| Face | Spacing of lattice planes (Å) | Widest empty space between planes of atoms (Å) | Faces of its kind, with their opposites |
| --- | --- | --- | --- |
| (001) | 16.09 | 1.19 | 2 |
| (010) | 7.74 | 0.70 | 2 |
| (100) | 7.63 | 0.46 | 2 |
| (101) | 7.37 | 0.39 | 2 |
| (011) | 7.33 | 0.34 | 2 |
| (0 1 −1) | 6.66 | 0.39 | 2 |
| (1 0 −1) | 6.50 | 0.49 | 2 |
| (102) | 6.04 | 0.57 | 2 |
| (012) | 5.95 | 0.64 | 2 |
| (1 −1 0) | 5.48 | 0.77 | 2 |
| (221) | 2.75 | 0.70 | 2 |

(221) gave no usable slab, being too large or rejected as below.

For the cuts that were relaxed the program returned the following, with energies in J/m². Each relaxation has at most 90 steps, and a shake is kept only if it gains over 0.02 J/m² and 4%. A result is rejected if an atom moves over 3 Å, atoms come too close, the slab swells by 2.4 Å or its surface energy falls below −0.03 J/m², which may also drop a real reconstruction. Broken bonds are counted for one surface cell, whose area is given. A bond's cutoff is put in the widest gap among that pair's distances in the crystal, between 1.15 and 1.4 times the shortest, which gives 2.79 Å for Ce–O, 3.04 Å for Tl–O and 2.43 Å for Zn–O.

| Face | Atoms | Area (Å²) | Like sides | Broken bonds | Largest move (Å) | As cut | Relaxed | Shaken |
| --- | --- | --- | --- | --- | --- | --- | --- | --- |
| (001) | 64 | 60.3 | no | 4 Tl–O, 1 Zn–O | 0.55 | 0.554 | 0.414 | 0.414 |
| (001) | 128 | 120.6 | no | 8 Tl–O, 2 Zn–O | 1.37 | 0.632 | 0.430 | 0.430 |
| (001) | 128 | 120.6 | no | 8 Tl–O, 2 Zn–O | 1.96 | 0.672 | 0.452 | 0.452 |
| (001) | 64 | 60.3 | no | 1 Zn–O, 4 Tl–O | 0.76 | 0.738 | 0.517 | 0.517 |
| (102) | 128 | 160.5 | no | 5 Zn–O, 10 Ce–O, 3 Tl–O | 1.27 | 1.066 | 0.785 | 0.785 |
| (0 1 −1) | 128 | 145.6 | no | 2 Tl–O, 12 Ce–O, 4 Zn–O | 1.43 | 1.014 | 0.791 | 0.791 |
| (012) | 128 | 163.0 | no | 4 Tl–O, 10 Ce–O, 5 Zn–O | 1.96 | 1.114 | 0.805 | 0.805 |
| (0 1 −1) | 128 | 145.6 | no | 4 Tl–O, 12 Ce–O, 4 Zn–O | 2.05 | 1.102 | 0.829 (cut to 40 steps, as more were rejected) | rejected |
| (102) | 128 | 160.5 | no | 3 Tl–O, 5 Zn–O, 10 Ce–O | 2.99 | 1.139 | 0.835 (cut to 40 steps, as more were rejected) | rejected |
| (011) | 128 | 132.3 | no | 10 Ce–O, 1 Tl–O, 3 Zn–O | 1.52 | 1.121 | 0.837 | 0.837 |
| (010) | 128 | 125.4 | no | 2 Zn–O, 2 Tl–O, 11 Ce–O | 0.63 | 1.121 | 0.846 | 0.846 |
| (010) | 128 | 125.4 | no | 11 Ce–O, 2 Zn–O, 2 Tl–O | 1.48 | 1.235 | 0.855 | 0.855 |
| (1 0 −1) | 128 | 149.1 | no | 4 Zn–O, 7 Tl–O, 12 Ce–O | 2.26 | 1.219 | 0.856 | 0.856 |
| (010) | 128 | 125.4 | no | 1 Zn–O, 5 Tl–O, 12 Ce–O | 2.31 | 1.262 | 0.876 | 0.876 |
| (101) | 128 | 131.6 | no | 11 Ce–O, 3 Tl–O, 2 Zn–O | 0.97 | 1.218 | 0.878 (cut to 15 steps, as more were rejected) | rejected |
| (101) | 128 | 131.6 | no | 10 Ce–O, 1 Tl–O, 4 Zn–O | 1.04 | 1.167 | 0.881 | 0.881 |
| (100) | 128 | 127.0 | no | 1 Zn–O, 12 Ce–O, 2 Tl–O | 0.84 | 1.120 | 0.882 | 0.882 |
| (100) | 128 | 127.0 | no | 11 Ce–O, 2 Tl–O, 3 Zn–O | 1.82 | 1.181 | 0.884 | 0.884 |
| (1 0 −1) | 128 | 149.1 | no | 6 Tl–O, 4 Zn–O, 12 Ce–O | 2.18 | 1.231 | 0.889 (cut to 40 steps, as more were rejected) | rejected |
| (011) | 128 | 132.3 | no | 2 Tl–O, 4 Zn–O, 10 Ce–O | 1.08 | 1.228 | 0.900 | 0.900 |
| (101) | 128 | 131.6 | no | 11 Ce–O, 2 Zn–O, 1 Tl–O | 0.81 | 1.208 | 0.911 | 0.911 |
| (1 0 −1) | 128 | 149.1 | no | 6 Tl–O, 2 Zn–O, 12 Ce–O | 0.69 | 1.192 | 0.915 | 0.915 |
| (1 0 −1) | 128 | 149.1 | no | 6 Tl–O, 2 Zn–O, 12 Ce–O | 1.51 | 1.164 | 0.923 | 0.923 |
| (010) | 128 | 125.4 | no | 1 Zn–O, 3 Tl–O, 12 Ce–O | 1.62 | 1.374 | 0.932 | 0.932 |
| (100) | 128 | 127.0 | no | 10 Ce–O, 4 Zn–O, 1 Tl–O | 1.93 | 1.238 | 0.936 | 0.936 |
| (0 1 −1) | 128 | 145.6 | no | 9 Tl–O, 12 Ce–O, 2 Zn–O | 1.29 | 1.325 | 0.972 | 0.969 |
| (102) | 128 | 160.5 | no | 3 Zn–O, 11 Ce–O, 5 Tl–O | 0.66 | 1.262 | 1.039 | 1.039 |
| (012) | 128 | 163.0 | no | 6 Tl–O, 10 Ce–O, 5 Zn–O | 1.13 | 1.258 | 1.047 | 1.047 |
| (0 1 −1) | 128 | 145.6 | no | 7 Tl–O, 12 Ce–O, 2 Zn–O | 1.62 | 1.462 | 1.056 | 1.056 |
| (012) | 128 | 163.0 | no | 13 Ce–O, 2 Zn–O, 7 Tl–O | 2.73 | 1.518 | 1.066 | 1.066 |
| (011) | 128 | 132.3 | no | 13 Ce–O, 1 Zn–O, 3 Tl–O | 2.20 | 1.606 | 1.101 (cut to 40 steps, as more were rejected) | rejected |
| (012) | 128 | 163.0 | no | 15 Ce–O, 2 Zn–O, 9 Tl–O | 2.81 | 1.716 | 1.114 | 1.114 |
| (101) | 128 | 131.6 | no | 15 Ce–O, 2 Tl–O, 1 Zn–O | 2.03 | 1.830 | 1.133 | 1.133 |
| (102) | 128 | 160.5 | no | 15 Ce–O, 6 Tl–O, 2 Zn–O | 2.80 | 1.743 | 1.168 | 1.168 |
| (011) | 128 | 132.3 | no | 15 Ce–O, 1 Zn–O, 5 Tl–O | 2.03 | 1.861 | 1.224 | 1.223 |
| (1 −1 0) | 128 | 176.8 | no | 22 Ce–O, 5 Zn–O, 5 Tl–O | 2.04 | 2.226 | 1.295 | 1.295 |
| (1 −1 0) | 128 | 176.8 | no | 5 Tl–O, 23 Ce–O, 2 Zn–O | 0.78 | 2.030 | 1.327 | 1.327 |
| (1 −1 0) | 128 | 176.8 | no | 20 Ce–O, 8 Zn–O, 5 Tl–O | 1.76 | 1.825 | 1.334 | 1.334 |
| (1 −1 0) | 128 | 176.8 | no | 5 Tl–O, 22 Ce–O, 2 Zn–O | 2.03 | 2.185 | 1.402 | 1.401 |

A face's best cut is its lowest, though a tie within 5% goes to one with like sides, and then to the one with fewest atoms. The whole ranking took 21 minutes on a machine with 16 CPU cores.

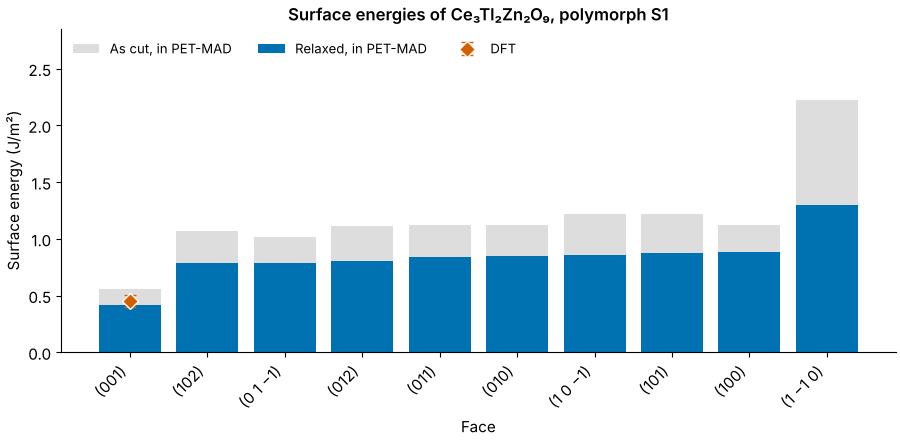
The energy of each face's best cut, before and after relaxing in PET-MAD, and in DFT for the faces that were run there, with their numerical errors where those are larger than the markers.

## The equilibrium shape

By Wulff's construction, the shape of least surface energy for its volume has each face at a distance from the centre in proportion to its γ. A face whose plane lies outside the others' doesn't appear. Where a slab's sides differ, both get their mean energy.

| Face | γ (J/m²) | Share of the area |
| --- | --- | --- |
| (001) | 0.414 | 40% |
| (102) | 0.785 | 9% |
| (0 1 −1) | 0.791 | 10% |
| (012) | 0.805 | 3% |
| (011) | 0.837 | 9% |
| (010) | 0.846 | 8% |
| (1 0 −1) | 0.856 | 6% |
| (101) | 0.878 | 4% |
| (100) | 0.882 | 11% |
| (1 −1 0) | 1.295 | none |

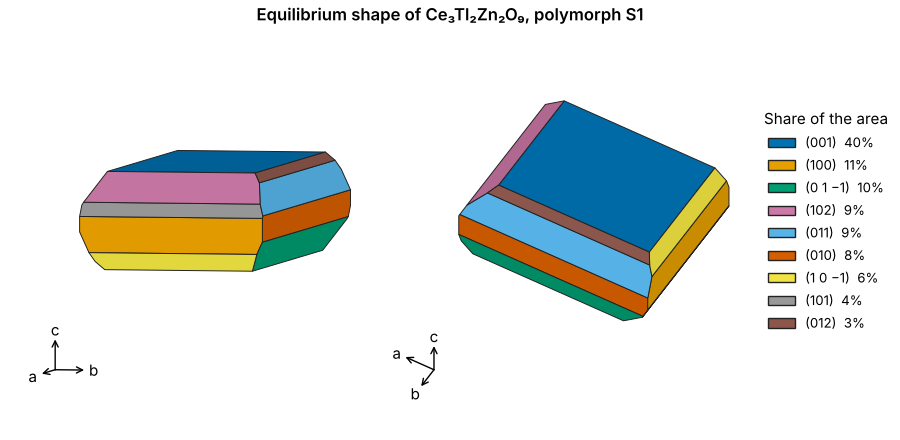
The equilibrium shape by Wulff's construction from PET-MAD's surface energies, seen from two directions. Faces that symmetry makes equal share a colour with their opposites, and the arrows are the cell's edges. It lacks (221), which gave no usable slab.

The mean over the area is Σ share × γ = 0.668 J/m², and the faces' spread about it is 31% of that. With the distances in units of γ, the shape has an area of 9.927 and a volume of 2.209, so its shape factor A/V^(2/3) is 5.85, against (36π)^(1/3) = 4.84 for a sphere. The crystal has 15.15 Å³ an atom, so a particle whose volume is that of a cube of side L has a surface energy per atom of 41.67 meV/Å² × 5.85 × 15.15 Å³/L, which is 74 meV for 5 nm, 18 meV for 20 nm and 4 meV for 100 nm.

## Slabs in DFT

The face (001) is calculated in r²SCAN+rVV10, in VASP with a 600 eV cutoff. Each run starts from PET-MAD's slab. After each DFT point, the next geometry is the least of PET-MAD's energy with its slope corrected to DFT's forces, within 0.2 Å.

### The (001) face

The slab has 64 atoms in 1 repeat of the crystal, and as cut is 14.9 Å thick between its outermost atoms, with 15.6 Å of vacuum. Its surface cell is 7.734 by 7.794 Å at 89.9°, with an area of 60.28 Å², and its k-mesh is 3×3×1. The cut breaks 4 Tl–O bonds and 1 Zn–O bond in each surface cell. For speed the projectors are applied in real space, here and in the crystal's run. Its two sides differ, so a dipole correction is applied, and the energy is the mean of the two. The 23 atoms nearest the middle are held.

The crystal itself is calculated first, in a cell with the same surface vectors and a 3×3×2 mesh, so that errors of the mesh cancel. VASP printed:

```
  FREE ENERGIE OF THE ION-ELECTRON SYSTEM (eV)
  ---------------------------------------------------
  free  energy   TOTEN  =     -1228.12350207 eV

  energy  without entropy=    -1228.12350207  energy(sigma->0) =    -1228.12350207

 POSITION                                       TOTAL-FORCE (eV/Angst)
 -----------------------------------------------------------------------------------
      8.63346      2.09946     14.88177         0.010566      0.001014      0.002518
      6.97662      6.10129     12.05114        -0.004389     -0.002624      0.006009
      4.96442      1.94153      1.22420         0.006658      0.004927     -0.012894
      4.86505      3.95652      3.92547        -0.002246     -0.000745     -0.001743
      1.96477      1.60459      1.66567         0.005977     -0.005166      0.004174
      6.92867      2.01130      4.03342         0.002760     -0.001755     -0.005269
      4.07369      0.92301      3.88037        -0.007026     -0.006099      0.002085
      7.26795      2.03982     12.05381         0.002569     -0.001097     -0.001340
      5.09436      4.04809      6.67947         0.002167      0.001031     -0.003787
      5.09362      7.90415      6.68730         0.002576     -0.002338     -0.000835
      5.06698      7.92061      9.41376        -0.001076     -0.000771      0.003205
      6.92811      2.10609      9.39513         0.002371     -0.000929      0.002600
      5.04351      8.18991     12.17568        -0.001004     -0.001638      0.005364
      6.98179      5.96301      9.44753        -0.000814     -0.001473      0.001276
      7.00252      2.11136      6.71914        -0.000205     -0.000057     -0.000965
      3.08469      2.11421      6.67712        -0.001033     -0.000357     -0.002377
      8.89659      7.96912      9.67746        -0.001877     -0.001749      0.003901
      5.66373      2.68726     14.79990        -0.014308      0.003720      0.002128
      2.18904      7.09531     12.59696         0.006370      0.001822     -0.003704
      2.88218      2.05038     12.18021        -0.000096     -0.002668      0.003509
      1.33226      3.74830      4.11976         0.001176      0.003274     -0.000369
      1.21022      8.03058      4.27619        -0.001184     -0.003519     -0.000453
      6.69607      6.07911      4.13881        -0.000891      0.005103     -0.000722
      3.20897      6.00983      4.30399        -0.002337      0.002214     -0.003957
      4.52475      6.72108      1.61514         0.003346     -0.004789     -0.002503
      9.02184      4.23865     12.10354        -0.000156      0.000436      0.001908
      8.87575      7.91115      6.95358        -0.001263      0.000011     -0.001019
      1.14584      4.07084      6.79303        -0.001239      0.001586     -0.000783
      3.14547      2.09709      9.42131         0.000528     -0.001762      0.004002
      3.13751      5.94754      9.74688         0.002242     -0.000098      0.002596
      8.90779      3.98815      9.46254        -0.002814      0.001071     -0.000371
      5.06274      4.02764      9.36804         0.001626     -0.000380      0.005509
      3.10475      5.94180      6.97842        -0.000139      0.000909     -0.000635
      7.02814      5.95824      6.79176         0.000355      0.002843     -0.000915
      5.04964      3.93477     12.03907         0.001962      0.000455      0.008546
      7.85789      5.36810     14.83183        -0.004080     -0.012974     -0.005512
      5.25720      2.25652      3.15341         0.003680      0.009324     -0.000961
      1.01224      1.96840      3.28571         0.017147     -0.011281      0.006324
      5.41370      2.19015     12.92969         0.005329     -0.001953      0.003552
      8.91161      2.48181     13.02520         0.007617     -0.001298      0.003840
      3.48160      0.49584      2.00148         0.003579      0.007402     -0.009628
      4.92162      5.83230      3.28198        -0.011889     -0.003268      0.000037
      8.62746      5.83736     13.15331        -0.005981      0.002026      0.000206
      7.35488      3.56745     15.26918        -0.009719     -0.010898      0.001892
      5.08514      5.95840      8.13770         0.001405      0.003989     -0.000775
      5.06665      2.10215      8.05288         0.001471     -0.003050     -0.000269
      7.05024      7.90198      5.46475        -0.000684      0.001101     -0.004428
      3.16206      8.00639     10.85799         0.003389      0.000771      0.010542
      6.88746      7.95892     10.80629         0.001672      0.003860      0.005805
      7.00271      4.04841      5.36922         0.000123     -0.002142     -0.005716
      8.88290      2.10519      8.13047        -0.002657     -0.001219     -0.000984
      8.90964      5.96824      8.22752        -0.002843      0.000818     -0.002078
      3.09195      4.10671      5.46867        -0.002198     -0.000689     -0.010903
      6.99335      4.06283     10.80418         0.002811     -0.000417      0.004117
      3.13260      3.91989     10.81061        -0.001661      0.002768      0.009628
      3.05452      7.85504      5.55080        -0.003546     -0.000415     -0.005474
      5.31104      5.84702     13.66746        -0.012805      0.007788      0.003222
      6.53254      3.84691      0.59599        -0.005434      0.014607     -0.008644
      3.10047      8.25301     14.42181        -0.004935     -0.004354      0.005800
      6.66086      7.80587      1.25601         0.009623      0.009214     -0.004173
      6.81897      8.27625     15.25644         0.007794     -0.000181      0.000056
      1.23873      6.02450      2.70940        -0.007078     -0.008960     -0.014865
      3.10358      3.72310      1.23875        -0.003396      0.004753     -0.003431
      3.64946      3.63244     15.49197         0.004116      0.004275      0.008132
 -----------------------------------------------------------------------------------
    total drift:                               -0.003448     -0.003990     -0.009697
```

Its 64 atoms have −1228.1235 eV, or −19.18943 eV each, and its largest force is 0.021 eV/Å. Those leftover forces are taken off the slab's, and the work that they do is added back to its energy, so that only the face moves the atoms.

The slab's point 1:

```
       N       E                     dE             d eps       ncg     rms          rms(c)
DAV:   1    -0.122466760394E+04   -0.12247E+04   -0.20193E-05  2700   0.687E-02    0.560E-02
DAV:   2    -0.122466760042E+04    0.35136E-05   -0.86346E-05  3510   0.337E-02    0.405E-02
DAV:   3    -0.122466760496E+04   -0.45345E-05   -0.37278E-05  2670   0.298E-02    0.258E-02
DAV:   4    -0.122466761950E+04   -0.14544E-04   -0.29139E-05  2655   0.359E-02    0.114E-02
DAV:   5    -0.122466762804E+04   -0.85381E-05   -0.16222E-05  2415   0.295E-02
   1 F= -.12246676E+04 E0= -.12246676E+04  d E =-.125432E-80

  FREE ENERGIE OF THE ION-ELECTRON SYSTEM (eV)
  ---------------------------------------------------
  free  energy   TOTEN  =     -1224.66762804 eV

  energy  without entropy=    -1224.66762804  energy(sigma->0) =    -1224.66762804

 dipolmoment           0.000000      0.000000      0.003139 electrons x Angstroem

 POSITION                                       TOTAL-FORCE (eV/Angst)
 -----------------------------------------------------------------------------------
      5.08342      2.12273      8.45226        -0.066314     -0.049808     -0.069768
      4.57653      6.77345      8.85394         0.069532      0.030704     -0.078298
      1.97757      1.57058      8.88162         0.039860      0.087040     -0.092470
      4.04123      0.96501     11.10393         0.006643      0.009358     -0.100930
      4.94473      3.99500     11.16540        -0.021107      0.006037     -0.041800
      6.94173      1.99581     11.21036         0.017317      0.002710     -0.088840
      1.31365      3.76301     11.32131         0.028877      0.033896     -0.100033
      6.73135      6.09761     11.32888         0.007584      0.006825     -0.117939
      1.20834      0.22972     11.47861         0.001971     -0.011290     -0.113219
      3.20731      6.00297     11.49014        -0.012643      0.011227     -0.097632
      3.08469      2.11421     13.87113        -0.008768      0.054214      0.013715
      5.09436      4.04809     13.87348        -0.082424     -0.002041      0.122736
      5.08285      0.11033     13.88132        -0.015335     -0.015683      0.017622
      7.00252      2.11136     13.91316        -0.019409     -0.007865     -0.011251
      7.02814      5.95824     13.98578        -0.028238      0.010437      0.027607
      1.14584      4.07084     13.98705         0.092837      0.007858      0.021616
      1.13119      0.11732     14.14759         0.012352      0.000888      0.043910
      3.10475      5.94180     14.17243         0.013522     -0.050137     -0.011094
      5.06274      4.02764     16.56205        -0.004059      0.010211      0.089367
      6.92811      2.10609     16.58915        -0.006529     -0.014019      0.004959
      5.05621      0.12679     16.60777        -0.043558     -0.015131     -0.007254
      3.14547      2.09709     16.61532        -0.015703     -0.057365      0.092775
      6.98179      5.96301     16.64154         0.005769     -0.027529     -0.149335
      1.17401      3.98815     16.65655         0.004129      0.002223      0.067886
      1.15203      0.17530     16.87147         0.075974     -0.003338     -0.045804
      3.13751      5.94754     16.94089         0.012129      0.060055      0.065403
      5.05558      3.92483     19.25125        -0.009442      0.025670      0.046839
      6.93990      6.07282     19.20098        -0.007801      0.004256      0.080011
      7.24224      2.02935     19.24843        -0.029197     -0.019538      0.032080
      1.33221      4.24414     19.31350        -0.028259     -0.043842      0.036939
      5.01713      0.32887     19.36153         0.022687     -0.005978      0.039204
      2.96461      2.05500     19.38599         0.001359      0.017322      0.073647
      2.00800      7.20378     19.77354        -0.021399     -0.000901     -0.034517
      5.62462      2.53892     21.97871        -0.167491     -0.059075      0.045589
      7.57046      5.37115     21.90864         0.031397      0.101937      0.082366
      0.95463      2.23079     22.00898         0.135802     -0.055012      0.119348
      3.43486      0.43555      9.23625         0.035805      0.025616      0.068107
      5.22627      2.26808     10.39276        -0.014511     -0.053914     -0.029644
      4.93937      5.85356     10.47476         0.017759     -0.021730      0.124712
      1.05019      1.96889     10.48904        -0.024969     -0.009117      0.100933
      5.32032      2.13215     20.09757        -0.029690      0.019299     -0.011299
      1.20661      2.39371     20.10676         0.038444      0.035746     -0.006872
      0.83942      5.82795     20.35675         0.011784      0.036723     -0.027950
      7.27050      3.55712     22.03561        -0.027380      0.004064     -0.000755
      7.00384      4.05117     12.55540         0.007202      0.023039      0.120347
      7.03946      0.10816     12.65876         0.085460      0.022999     -0.023784
      3.09195      4.10671     12.66269         0.035529      0.036315     -0.039256
      3.04375      0.06122     12.74482        -0.113642     -0.084703      0.257032
      5.06665      2.10215     15.24689         0.065504     -0.028574     -0.064089
      1.14911      2.10519     15.32449        -0.059190      0.037375     -0.030969
      5.08514      5.95840     15.33171         0.073266      0.027280     -0.106949
      1.17585      5.96824     15.42153        -0.078775     -0.053310     -0.066032
      6.98105      4.05690     17.99908         0.010804      0.042583     -0.033825
      6.88189      0.14124     18.00377        -0.007731      0.027682     -0.083739
      3.14591      3.92548     18.00389         0.031293      0.002921     -0.118793
      3.15070      0.20385     18.04456        -0.020973      0.009829      0.034642
      6.65369      3.77861      8.13939         0.017061      0.045047      0.046828
      3.00219      3.43371      7.97083         0.011821     -0.092153      0.029376
      6.41952      0.06793      7.96749        -0.079780     -0.017637      0.013019
      1.25275      6.05179      9.87091        -0.018591     -0.011825      0.160848
      5.35391      5.85442     20.94431        -0.069188     -0.066441     -0.122631
      2.99125      0.30451     21.67256         0.024333      0.076614      0.022690
      7.02027      0.57136     22.73897         0.029359      0.069617     -0.023679
      3.37171      3.59594     22.59639         0.056928     -0.147660     -0.151701
 -----------------------------------------------------------------------------------
    total drift:                                0.018604     -0.006229      0.001450
```

The slab's point 2:

```
       N       E                     dE             d eps       ncg     rms          rms(c)
DAV:   1    -0.122117791389E+04   -0.12212E+04   -0.18713E+03  4800   0.731E+01    0.262E+00
DAV:   2    -0.122453628317E+04   -0.33584E+01   -0.29064E+01  6300   0.149E+01    0.163E+00
DAV:   3    -0.122469161568E+04   -0.15533E+00   -0.16469E+00  7065   0.395E+00    0.157E+00
DAV:   4    -0.122470421637E+04   -0.12601E-01   -0.15731E-01  7425   0.113E+00    0.134E+00
DAV:   5    -0.122469955167E+04    0.46647E-02   -0.28170E-02  7545   0.678E-01    0.955E-01
DAV:   6    -0.122469751306E+04    0.20386E-02   -0.30503E-02  7020   0.996E-01    0.405E-01
DAV:   7    -0.122469827680E+04   -0.76374E-03   -0.10530E-02  6765   0.382E-01    0.288E-01
DAV:   8    -0.122469816048E+04    0.11632E-03   -0.14174E-03  7260   0.171E-01    0.244E-01
DAV:   9    -0.122469811271E+04    0.47769E-04   -0.25857E-04  6990   0.689E-02    0.194E-01
DAV:  10    -0.122469799628E+04    0.11643E-03   -0.12956E-03  6495   0.180E-01    0.920E-02
DAV:  11    -0.122469805898E+04   -0.62707E-04   -0.36470E-04  6510   0.609E-02    0.615E-02
DAV:  12    -0.122469815696E+04   -0.97972E-04   -0.48140E-05  3045   0.469E-02    0.446E-02
DAV:  13    -0.122469833475E+04   -0.17779E-03   -0.18708E-04  5160   0.431E-02    0.288E-02
DAV:  14    -0.122469834189E+04   -0.71445E-05   -0.27002E-05  2715   0.276E-02
   1 F= -.12246983E+04 E0= -.12246983E+04  d E =-.357538-104

  FREE ENERGIE OF THE ION-ELECTRON SYSTEM (eV)
  ---------------------------------------------------
  free  energy   TOTEN  =     -1224.69834189 eV

  energy  without entropy=    -1224.69834189  energy(sigma->0) =    -1224.69834189

 dipolmoment           0.000000      0.000000      0.000565 electrons x Angstroem
```

The slab's point 3:

```
       N       E                     dE             d eps       ncg     rms          rms(c)
DAV:   1    -0.121387179923E+04   -0.12139E+04   -0.48510E+03  5070   0.129E+02    0.465E+00
DAV:   2    -0.122371020508E+04   -0.98384E+01   -0.99977E+01  6135   0.220E+01    0.244E+00
DAV:   3    -0.122468439875E+04   -0.97419E+00   -0.97241E+00  6975   0.609E+00    0.166E+00
DAV:   4    -0.122471912583E+04   -0.34727E-01   -0.48107E-01  7065   0.175E+00    0.148E+00
DAV:   5    -0.122470871085E+04    0.10415E-01   -0.71313E-02  7230   0.819E-01    0.102E+00
DAV:   6    -0.122470626453E+04    0.24463E-02   -0.94442E-02  6495   0.100E+00    0.400E-01
DAV:   7    -0.122470762509E+04   -0.13606E-02   -0.13459E-02  6675   0.419E-01    0.355E-01
DAV:   8    -0.122470683724E+04    0.78785E-03   -0.25299E-03  7320   0.168E-01    0.253E-01
DAV:   9    -0.122470643109E+04    0.40614E-03   -0.84147E-04  6090   0.911E-02    0.169E-01
DAV:  10    -0.122470618581E+04    0.24528E-03   -0.14317E-03  6060   0.114E-01    0.593E-02
DAV:  11    -0.122470622085E+04   -0.35042E-04   -0.19100E-04  4800   0.491E-02    0.394E-02
DAV:  12    -0.122470627218E+04   -0.51331E-04   -0.27027E-05  2910   0.347E-02    0.271E-02
DAV:  13    -0.122470634386E+04   -0.71680E-04   -0.44765E-05  3420   0.298E-02    0.130E-02
DAV:  14    -0.122470636624E+04   -0.22373E-04   -0.19910E-05  2505   0.280E-02    0.825E-03
DAV:  15    -0.122470639497E+04   -0.28729E-04   -0.13890E-05  2535   0.281E-02    0.597E-03
DAV:  16    -0.122470641536E+04   -0.20395E-04   -0.11796E-05  2460   0.165E-02    0.525E-03
DAV:  17    -0.122470644810E+04   -0.32741E-04   -0.96112E-06  2520   0.245E-02    0.356E-03
DAV:  18    -0.122470647896E+04   -0.30859E-04   -0.18533E-05  2670   0.154E-02    0.338E-03
DAV:  19    -0.122470650082E+04   -0.21861E-04   -0.10143E-05  2460   0.182E-02    0.321E-03
DAV:  20    -0.122470651120E+04   -0.10381E-04   -0.69943E-06  2400   0.154E-02
   1 F= -.12247065E+04 E0= -.12247065E+04  d E =-.461685E-73

  FREE ENERGIE OF THE ION-ELECTRON SYSTEM (eV)
  ---------------------------------------------------
  free  energy   TOTEN  =     -1224.70651120 eV

  energy  without entropy=    -1224.70651120  energy(sigma->0) =    -1224.70651120

 dipolmoment           0.000000      0.000000     -0.010637 electrons x Angstroem
```

The slab's point 4, which is its lowest:

```
       N       E                     dE             d eps       ncg     rms          rms(c)
DAV:   1    -0.121580435976E+04   -0.12158E+04   -0.43027E+03  5085   0.119E+02    0.398E+00
DAV:   2    -0.122387287568E+04   -0.80685E+01   -0.77556E+01  6045   0.199E+01    0.223E+00
DAV:   3    -0.122470087326E+04   -0.82800E+00   -0.84027E+00  6960   0.565E+00    0.138E+00
DAV:   4    -0.122473459450E+04   -0.33721E-01   -0.41026E-01  7140   0.159E+00    0.122E+00
DAV:   5    -0.122472974021E+04    0.48543E-02   -0.58010E-02  7200   0.694E-01    0.861E-01
DAV:   6    -0.122472677124E+04    0.29690E-02   -0.55772E-02  6435   0.767E-01    0.338E-01
DAV:   7    -0.122472881641E+04   -0.20452E-02   -0.11612E-02  6825   0.357E-01    0.336E-01
DAV:   8    -0.122472825319E+04    0.56322E-03   -0.19174E-03  7125   0.168E-01    0.242E-01
DAV:   9    -0.122472799813E+04    0.25506E-03   -0.90766E-04  5940   0.965E-02    0.146E-01
DAV:  10    -0.122472796477E+04    0.33364E-04   -0.58590E-04  5760   0.793E-02    0.618E-02
DAV:  11    -0.122472802314E+04   -0.58378E-04   -0.13955E-04  4560   0.443E-02    0.348E-02
DAV:  12    -0.122472811279E+04   -0.89648E-04   -0.45222E-05  3315   0.292E-02    0.224E-02
DAV:  13    -0.122472822303E+04   -0.11024E-03   -0.69357E-05  3855   0.305E-02    0.107E-02
DAV:  14    -0.122472826982E+04   -0.46785E-04   -0.22871E-05  2865   0.204E-02    0.776E-03
DAV:  15    -0.122472831997E+04   -0.50155E-04   -0.22985E-05  2880   0.236E-02    0.554E-03
DAV:  16    -0.122472834790E+04   -0.27931E-04   -0.17605E-05  2745   0.183E-02    0.434E-03
DAV:  17    -0.122472838139E+04   -0.33484E-04   -0.25921E-05  3075   0.210E-02    0.375E-03
DAV:  18    -0.122472840562E+04   -0.24234E-04   -0.27561E-05  2865   0.180E-02    0.388E-03
DAV:  19    -0.122472841467E+04   -0.90455E-05   -0.88891E-06  2460   0.153E-02
   1 F= -.12247284E+04 E0= -.12247284E+04  d E =-.145462E-79

  FREE ENERGIE OF THE ION-ELECTRON SYSTEM (eV)
  ---------------------------------------------------
  free  energy   TOTEN  =     -1224.72841467 eV

  energy  without entropy=    -1224.72841467  energy(sigma->0) =    -1224.72841467

 dipolmoment           0.000000      0.000000      0.008243 electrons x Angstroem

 POSITION                                       TOTAL-FORCE (eV/Angst)
 -----------------------------------------------------------------------------------
      4.96670      2.12731      8.44634        -0.000651      0.022457     -0.011012
      4.65059      6.74373      8.83720         0.002659     -0.022936      0.002228
      1.96769      1.48308      8.88921         0.000681     -0.018258      0.003094
      4.11630      0.88423     11.10008        -0.000220     -0.014062      0.005868
      4.94659      3.98980     11.15053         0.000823      0.000477     -0.000264
      6.94093      1.99768     11.20364        -0.004175     -0.001131      0.000298
      1.33141      3.74851     11.31522         0.002313      0.002020      0.002539
      6.75217      6.08644     11.32754        -0.001400      0.006891      0.000736
      1.21221      0.22585     11.47799         0.000871     -0.002622      0.003170
      3.20010      6.00041     11.48240        -0.004288     -0.002168      0.000249
      3.08469      2.11421     13.87113         0.001610      0.039924     -0.018243
      5.09436      4.04809     13.87348        -0.074422     -0.007452      0.103839
      5.08285      0.11033     13.88132        -0.007146     -0.026186      0.056575
      7.00252      2.11136     13.91316        -0.009231     -0.018198     -0.010413
      7.02814      5.95824     13.98578        -0.033932      0.011915      0.045144
      1.14584      4.07084     13.98705         0.090433     -0.001075      0.023540
      1.13119      0.11732     14.14759         0.004701      0.007234      0.060769
      3.10475      5.94180     14.17243         0.012871     -0.033141     -0.032604
      5.06274      4.02764     16.56205        -0.014229      0.013539      0.075588
      6.92811      2.10609     16.58915         0.003968      0.000213     -0.010927
      5.05621      0.12679     16.60777        -0.068713     -0.007746     -0.032876
      3.14547      2.09709     16.61532        -0.036404     -0.052752      0.152214
      6.98179      5.96301     16.64154         0.016292     -0.025597     -0.166077
      1.17401      3.98815     16.65655         0.022416      0.010192      0.061623
      1.15203      0.17530     16.87147         0.096366      0.010235     -0.062940
      3.13751      5.94754     16.94089         0.004950      0.069884      0.066547
      5.05130      3.93399     19.24887         0.006170      0.001817      0.012743
      6.94301      6.07735     19.20044        -0.000115     -0.006805      0.005278
      7.23963      2.03286     19.25271         0.015952     -0.004052      0.008292
      1.33134      4.24856     19.31707        -0.003180      0.000167     -0.000750
      5.01619      0.32313     19.35181        -0.002643      0.005566      0.005797
      2.97713      2.06840     19.42256        -0.005560     -0.005077      0.000254
      1.99878      7.21227     19.76780         0.001911      0.005562     -0.001158
      5.61694      2.50955     21.96768         0.054796     -0.024966     -0.018121
      7.55367      5.38270     21.91556         0.005486     -0.018695      0.004238
      0.96497      2.24714     22.02811        -0.038381     -0.031736     -0.014440
      3.47977      0.40457      9.23342         0.025317      0.010321     -0.011331
      5.22619      2.25362     10.37268         0.008122      0.004101      0.006522
      4.94564      5.89592     10.52762        -0.017958     -0.007018      0.002343
      1.04051      1.96096     10.47965         0.018337     -0.011170      0.004946
      5.31151      2.13108     20.08246         0.012974     -0.007272     -0.008979
      1.20270      2.40859     20.12024        -0.023915     -0.013062     -0.027017
      0.83333      5.83677     20.36675        -0.010546      0.003493     -0.001723
      7.25023      3.56304     22.04030         0.000801     -0.004313      0.000792
      7.00657      4.04345     12.55970         0.000690      0.001334     -0.006458
      7.03946      0.10816     12.65876         0.067228      0.056513     -0.110808
      3.09195      4.10671     12.66269         0.048552      0.039634     -0.122907
      3.04375      0.06122     12.74482        -0.087380     -0.074934      0.186422
      5.06665      2.10215     15.24689         0.072622     -0.058058     -0.050730
      1.14911      2.10519     15.32449        -0.066460      0.011487     -0.026749
      5.08514      5.95840     15.33171         0.082600      0.061372     -0.107350
      1.17585      5.96824     15.42153        -0.086331     -0.021081     -0.081337
      6.98573      4.06557     18.00343        -0.005158      0.004227     -0.002691
      6.88179      0.14580     17.99735        -0.003430     -0.001283      0.006007
      3.14720      3.92966     17.99142        -0.002224     -0.005706      0.027398
      3.14629      0.20638     18.05615         0.006329      0.012887      0.005102
      6.23229      4.16625      8.23393        -0.037506      0.021283     -0.016063
      2.87078      3.27303      7.82468        -0.020062      0.001443      0.001542
      6.41328      0.20768      7.91004         0.020568      0.009243     -0.001379
      1.24214      6.03390      9.88874        -0.010741     -0.008322     -0.024390
      5.32925      5.85093     20.91895         0.008851      0.052200     -0.029689
      3.00223      0.31747     21.68172        -0.008949     -0.056429     -0.006136
      7.03846      0.57758     22.73226         0.004807     -0.008755      0.001015
      3.35538      3.54618     22.38301        -0.037714      0.104428      0.072850
 -----------------------------------------------------------------------------------
    total drift:                               -0.006469      0.002140      0.050550
```

The whole job in r²SCAN+rVV10, with the crystal's run, took 341 minutes on a machine with 60 CPU cores. For each point the relaxation's driver returned the following. Its force is the largest on a free atom, after the crystal's are taken off.

| Point | Energy (eV) | Work added back (eV) | Largest force (eV/Å) | Surface energy (J/m²) | Expected further fall (J/m²) | Electronic cycles |
| --- | --- | --- | --- | --- | --- | --- |
| 1 | −1224.6676 | −0.0005 | 0.225 | 0.4592 | 0.0068 | 5 |
| 2 | −1224.6983 | −0.0021 | 0.131 | 0.4549 | 0.0015 | 14 |
| 3 | −1224.7065 | 0.0021 | 0.160 | 0.4544 | 0.0041 | 20 |
| 4 | −1224.7284 | 0.0036 | 0.130 | 0.4517 | 0.0016 | 19 |

At the lowest point, γ = (E_slab + W − N e_crystal)/2A = (−1224.7284 + (0.0036) − 64 × (−19.18943))/(2 × 60.28) = 0.02819 eV/Å², or 0.452 J/m². PET-MAD gave 0.414. The largest force on a held atom is 0.22 eV/Å. The relaxation ends here, since a further step is expected to gain under 0.004 J/m².

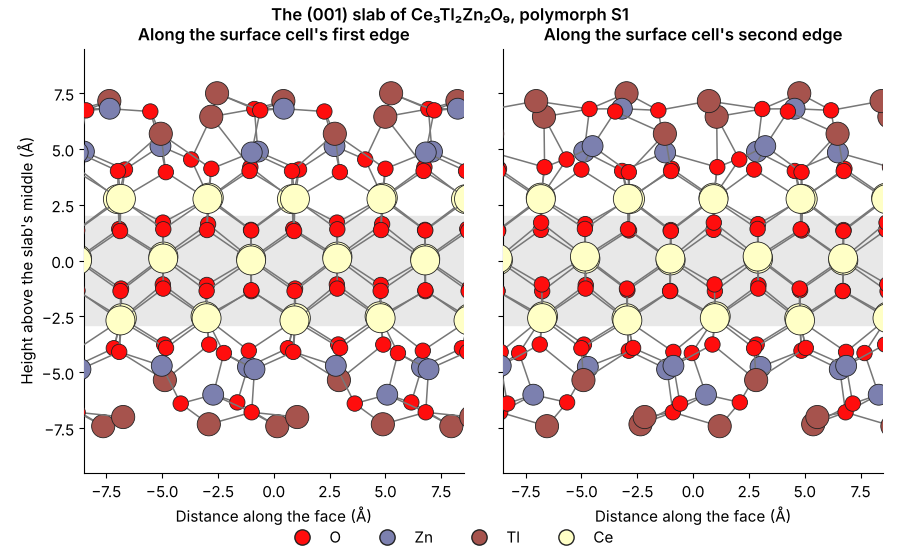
The (001) slab at its lowest point in DFT, seen edge on from two directions, with vacuum above and below. The grey band spans the atoms that were held where the crystal has them.

To test the thickness, the same cut is relaxed in PET-MAD with more repeats and a deeper skin of free atoms, in the cut's own symmetry. It returned:

| Atoms | Thickness (Å) | Energy (eV) | Crystal's energy per atom (eV) | γ (J/m²) |
| --- | --- | --- | --- | --- |
| 64 | 14.90 | −471.7391 | −7.419608 | 0.4141 |
| 128 | 30.98 | −946.6097 | −7.419608 | 0.4120 |
| 192 | 47.07 | −1421.4685 | −7.419608 | 0.4115 |

In the search for molecules' sites, one side of this face fell by 0.208 eV in 60.3 Å² of PET-MAD's slab, or 0.055 J/m². That is added to its error bar.

Once relaxed it has Tl outermost. The atom that moved most is Tl 58, by 0.79 Å. The atoms are numbered in the order of VASP's output. In the table x and y lie in the face and z is the height above the slab's middle, all in Å. The move is from the atom's place in the crystal, and a positive outward move is away from the middle. Neighbours are counted out to the bonds' cutoffs.

| Atom | x | y | z | Move | Outward | Neighbours in the crystal, as cut and relaxed |
| --- | --- | --- | --- | --- | --- | --- |
| O 1 | 4.967 | 2.127 | −6.792 | 0.188 | −0.028 | 6, 5, 5 |
| O 2 | 4.651 | 6.744 | −6.401 | 0.131 | −0.028 | 4, 3, 3 |
| O 3 | 1.968 | 1.483 | −6.349 | 0.125 | −0.030 | 4, 3, 3 |
| O 4 | 4.116 | 0.884 | −4.138 | 0.063 | −0.026 | 3, 3, 3 |
| O 5 | 4.947 | 3.990 | −4.087 | 0.093 | −0.031 | 4, 4, 4 |
| O 6 | 6.941 | 1.998 | −4.034 | 0.030 | +0.024 | 4, 4, 4 |
| O 7 | 1.331 | 3.749 | −3.923 | 0.002 | −0.001 | 4, 4, 4 |
| O 8 | 6.752 | 6.086 | −3.910 | 0.057 | +0.005 | 4, 4, 4 |
| O 9 | 1.212 | 0.226 | −3.760 | 0.019 | −0.008 | 4, 4, 4 |
| O 10 | 3.200 | 6.000 | −3.756 | 0.020 | +0.016 | 4, 4, 4 |
| O 11 | 3.085 | 2.114 | −1.367 | held |  | 4, 4, 4 |
| O 12 | 5.094 | 4.048 | −1.365 | held |  | 4, 4, 4 |
| O 13 | 5.083 | 0.110 | −1.357 | held |  | 4, 4, 4 |
| O 14 | 7.003 | 2.111 | −1.325 | held |  | 4, 4, 4 |
| O 15 | 7.028 | 5.958 | −1.252 | held |  | 4, 4, 4 |
| O 16 | 1.146 | 4.071 | −1.251 | held |  | 4, 4, 4 |
| O 17 | 1.131 | 0.117 | −1.090 | held |  | 4, 4, 4 |
| O 18 | 3.105 | 5.942 | −1.066 | held |  | 4, 4, 4 |
| O 19 | 5.063 | 4.028 | 1.324 | held |  | 4, 4, 4 |
| O 20 | 6.928 | 2.106 | 1.351 | held |  | 4, 4, 4 |
| O 21 | 5.056 | 0.127 | 1.370 | held |  | 4, 4, 4 |
| O 22 | 3.145 | 2.097 | 1.377 | held |  | 4, 4, 4 |
| O 23 | 6.982 | 5.963 | 1.404 | held |  | 4, 4, 4 |
| O 24 | 1.174 | 3.988 | 1.419 | held |  | 4, 4, 4 |
| O 25 | 1.152 | 0.175 | 1.633 | held |  | 4, 4, 4 |
| O 26 | 3.138 | 5.948 | 1.703 | held |  | 4, 4, 4 |
| O 27 | 5.051 | 3.934 | 4.011 | 0.016 | +0.016 | 4, 4, 4 |
| O 28 | 6.943 | 6.077 | 3.962 | 0.061 | −0.045 | 4, 4, 4 |
| O 29 | 7.240 | 2.033 | 4.015 | 0.030 | +0.005 | 4, 4, 4 |
| O 30 | 1.331 | 4.249 | 4.079 | 0.049 | +0.020 | 4, 4, 4 |
| O 31 | 5.016 | 0.323 | 4.114 | 0.077 | −0.018 | 5, 5, 4 |
| O 32 | 2.977 | 2.068 | 4.185 | 0.108 | +0.048 | 4, 4, 5 |
| O 33 | 1.999 | 7.212 | 4.530 | 0.225 | −0.023 | 3, 3, 3 |
| O 34 | 5.617 | 2.510 | 6.730 | 0.186 | −0.026 | 4, 4, 4 |
| O 35 | −0.180 | 5.383 | 6.678 | 0.324 | −0.110 | 4, 3, 3 |
| O 36 | 0.965 | 2.247 | 6.790 | 0.168 | −0.048 | 5, 4, 5 |
| Zn 37 | 3.480 | 0.405 | −6.005 | 0.099 | −0.038 | 4, 4, 4 |
| Zn 38 | 5.226 | 2.254 | −4.865 | 0.040 | −0.025 | 4, 4, 4 |
| Zn 39 | 4.946 | 5.896 | −4.710 | 0.085 | −0.052 | 4, 4, 4 |
| Zn 40 | 1.041 | 1.961 | −4.758 | 0.029 | 0.000 | 4, 4, 4 |
| Zn 41 | 5.312 | 2.131 | 4.844 | 0.125 | −0.041 | 4, 4, 5 |
| Zn 42 | 1.203 | 2.409 | 4.882 | 0.126 | −0.099 | 4, 4, 4 |
| Zn 43 | 0.833 | 5.837 | 5.129 | 0.063 | +0.019 | 4, 4, 4 |
| Zn 44 | 7.250 | 3.563 | 6.802 | 0.436 | −0.423 | 4, 3, 3 |
| Ce 45 | 7.007 | 4.043 | −2.678 | 0.007 | +0.004 | 8, 8, 8 |
| Ce 46 | 7.039 | 0.108 | −2.579 | held |  | 7, 7, 7 |
| Ce 47 | 3.092 | 4.107 | −2.575 | held |  | 7, 7, 7 |
| Ce 48 | 3.044 | 0.061 | −2.493 | held |  | 7, 7, 7 |
| Ce 49 | 5.067 | 2.102 | 0.009 | held |  | 8, 8, 8 |
| Ce 50 | 1.149 | 2.105 | 0.086 | held |  | 8, 8, 8 |
| Ce 51 | 5.085 | 5.958 | 0.094 | held |  | 8, 8, 8 |
| Ce 52 | 1.176 | 5.968 | 0.184 | held |  | 8, 8, 8 |
| Ce 53 | 6.986 | 4.066 | 2.765 | 0.010 | +0.005 | 8, 8, 8 |
| Ce 54 | 6.882 | 0.146 | 2.759 | 0.020 | −0.003 | 7, 7, 7 |
| Ce 55 | 3.147 | 3.930 | 2.753 | 0.022 | −0.013 | 7, 7, 7 |
| Ce 56 | 3.146 | 0.206 | 2.818 | 0.009 | +0.004 | 7, 7, 7 |
| Tl 57 | 6.232 | 4.166 | −7.004 | 0.624 | −0.444 | 2, 1, 1 |
| Tl 58 | 2.871 | 3.273 | −7.413 | 0.792 | +0.608 | 2, 2, 2 |
| Tl 59 | 6.413 | 0.208 | −7.328 | 0.621 | +0.540 | 3, 2, 2 |
| Tl 60 | 1.242 | 6.034 | −5.349 | 0.018 | +0.015 | 4, 4, 4 |
| Tl 61 | 5.329 | 5.851 | 5.681 | 0.060 | +0.057 | 4, 4, 4 |
| Tl 62 | 3.002 | 0.317 | 6.444 | 0.179 | +0.066 | 4, 4, 3 |
| Tl 63 | 7.038 | 0.578 | 7.494 | 0.376 | +0.282 | 3, 2, 2 |
| Tl 64 | 3.355 | 3.546 | 7.145 | 0.431 | −0.303 | 2, 1, 2 |

These are the cut slab's bonds that have an atom within 2 Å of the outermost ones, with the same pairs of atoms after relaxing.

| Bond | Count | Mean and range as cut (Å) | Relaxed (Å) |
| --- | --- | --- | --- |
| Tl–O | 16 | 2.576 (2.33 to 2.97) | 2.548 (2.27 to 3.08) |
| Zn–O | 13 | 1.963 (1.91 to 2.21) | 1.964 (1.85 to 2.41) |

The surface stress f is the face's pull on the crystal along it. VASP printed these stresses for the slab's lowest point and then for the crystal, where a negative one is tension. x and y are those of the coordinates above, in which the surface cell's edges are (7.734, 0.000) and (0.011, 7.794) Å.

```
  Direction    XX          YY          ZZ          XY          YZ          ZX
  in kB      -9.76473    -8.07092    -1.37767     0.16849    -0.10010    -0.03203

  Direction    XX          YY          ZZ          XY          YZ          ZX
  in kB      -4.74557    -4.54910    -4.83141     0.01152    -0.05628     0.09602
```

With the slab's cell of 1837.0 Å³, and the 969.7 Å³ that its atoms fill in the crystal, f = −0.01 (σ_slab V_slab − σ_crystal V_crystal)/2A in N/m. So f_xx = −0.01 × (−9.765 × 1837.0 − (−4.746) × 969.7)/(2 × 60.28) = 1.11 N/m, and likewise f_yy = 0.86 and f_xy = −0.02. Its principal values are 0.86 and 1.11 N/m. A positive value means that the face would shrink, and each is the mean of the slab's two sides.

At point 3, one step from the lowest, the slab's stress was:

```
  Direction    XX          YY          ZZ          XY          YZ          ZX
  in kB     -10.47769    -8.21581    -1.48977     0.12892    -0.16590     0.07231
```

That step changes a principal value by at most 0.11 N/m.

The error bar of this face's principal stresses, in N/m, is 0.107 for the last step. It leaves out the mesh, the thickness and the held atoms.

By Tersoff and Hamann's rule, an STM's current follows the density of the states between the Fermi level and the bias, at the tip. The tip is set to follow the density that those states have on average 2.5 Å above the outermost atom, or 8 times their largest near 5 Å if that is more. From VASP's partial densities the program returned:

| States | Window on the slab's zero (eV) | Levels in it | Density followed (e/Å³) | Lowest and highest tip (Å) | Corrugation (Å) |
| --- | --- | --- | --- | --- | --- |
| filled | −0.50 to 0.01 | 22 | 1.17e−04 | 0.58 and 3.28 | 2.70 |
| empty | 1.12 to 1.63 | 208 | 6.78e−06 | 1.74 and 3.11 | 1.37 |

The tip is kept between −2.0 and 5 Å. An image that rests on few levels depends on the k-mesh. A crystal with a gap would have to be doped, or be a thin film on a conductor, to be imaged.

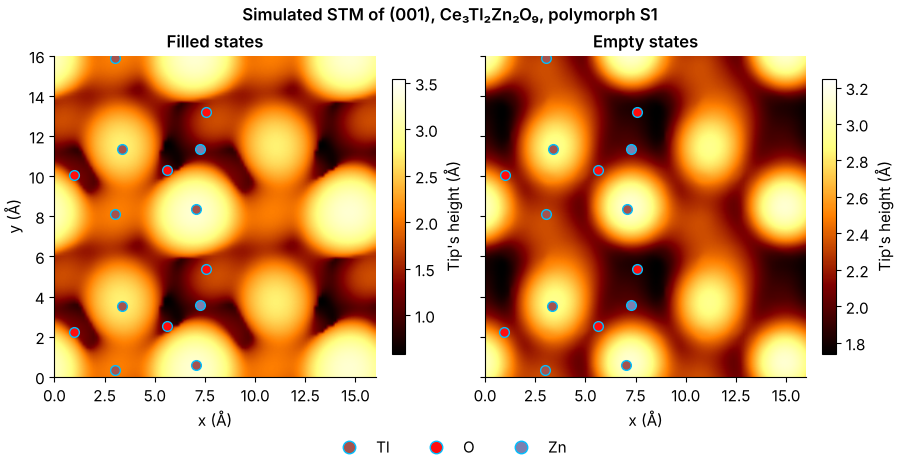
The (001) slab's upper side in a simulated constant-current STM, from its filled and empty states within 0.5 eV of the gap. Heights are from the outermost atom, and the atoms within 1.2 Å of that are marked in the left half.

## What the slabs give

| Face | DFT (J/m²) | PET-MAD (J/m²) | Ratio | 2γ in DFT (meV/Å²) |
| --- | --- | --- | --- | --- |
| (001) | 0.452 | 0.414 | 1.09 | 56.4 |

The errors of (001) in J/m² are 0.002 for further relaxation, 0.003 for the thickness and 0.055 for a rearrangement that molecules set off, which combine as √(0.002² + 0.003² + 0.055²) = 0.055. The error bars cover further relaxation, the thickness and a rearrangement that molecules set off. They don't cover the mesh or the functional's own error.

The least work that parts the crystal along (001) is that of making two faces, 2γ = 0.903 J/m². A real crack takes more.

## Result

The one face calculated in r²SCAN+rVV10, (001), has 0.45 ± 0.06 J/m², with Tl outermost. Its cut breaks 4 Tl–O bonds and 1 Zn–O bond in each surface cell. Making two such faces takes 2γ = 0.90 J/m², or 56 meV/Å². PET-MAD gives 0.41 for it. The error bars cover further relaxation, the thickness and a rearrangement that molecules set off. They don't cover the mesh or the functional's own error. In PET-MAD the 10 faces run from 0.41 to 1.29 J/m².

By PET-MAD's energies the equilibrium crystal has the most area on (001) (40% of its area), (100) (11%) and (0 1 −1) (10%), with a mean of 0.67 J/m².

## Limits

The faces are clean, in vacuum and at 0 K, and have the crystal's own composition. A rearrangement that one shake missed, a reconstruction in a larger cell, another termination or adsorbed molecules could lower them. The two sides of (001) differ, so its energy is their mean. The shape lacks (221), which gave no usable slab and might take a share of it. In PET-MAD an atom moves over 2 Å on (1 0 −1) and (1 −1 0), which may be a reaction. DFT didn't check that, and the ranking depends on it. Spin–orbit coupling is left out, though it is strong in Tl.
